# The electronic properties of each polymorph of CaSm5Po4P3

The nominal charges in CaSm5Po4P3 are Ca +2, Sm +3, Po -2 and P -3. A search with the open learned potential PET-MAD (pet-mad-s v1.6.0), an open potential that learned r²SCAN found its low states, of which a few were chosen to stand for the rest. The states were relaxed in DFT (VASP 6.6.1, r²SCAN+rVV10, PAW, a cutoff of 600 eV, no spin-orbit coupling and no U), keeping their symmetry. They were picked by the potential's energies, as the lowest states of the close polymorphs and of some unlike ones, with samples of the orderings, so some low states are left out. The relaxations used a coarser k-mesh than the final energies and bands. The 4f electrons of Sm were held in the core. A structure is given by its space group, its conventional cell in Å and degrees, and one atom of each site, with its Wyckoff position and fractional coordinates. Wave vectors and meshes refer to the primitive cell that was calculated, which isn't always the one printed. An atom's neighbours are those within 1.2 times the distance of its nearest, with each distance scaled by the two atoms' covalent radii, and any within the sum of those radii.

The states, with their space group (at a looser tolerance than in the listed structures), their energy in meV per atom above the lowest in DFT and in the learned potential, their volume in Å³/atom, and their r²SCAN+rVV10 gap in eV:
S192 (an ordered state), P1: 0.0, +24.7, 31.10, 0.19
F2-38 (an ordering of polymorph F2), P1: +38.3, +14.9, 30.89, metal, not fully relaxed
S1 (an ordered state), Pm: +39.8, 0.0, 30.52, metal, not fully relaxed
S35 (an ordered state), Cm: +41.5, +7.1, 31.10, metal
F2-5 (an ordering of polymorph F2), P1: +43.3, +5.9, 31.04, metal, not fully relaxed
S58 (an ordered state), Pm: +44.3, +9.2, 31.22, metal
S31 (an ordered state), P1: +46.5, +6.4, 31.11, metal, not fully relaxed
S68 (an ordered state), P1: +47.1, +11.1, 31.19, metal, not fully relaxed
F3-1 (one ordering of polymorph F3), P1: +48.4, +4.0, 30.74, metal, not fully relaxed
F2-1 (one ordering of polymorph F2), P1: +49.2, +2.8, 30.88, metal, not fully relaxed
F2-69 (an ordering of polymorph F2), P1: +49.5, +19.6, 30.80, metal, not fully relaxed
S90 (an ordered state), P1: +52.3, +13.4, 31.23, metal, not fully relaxed
S46 (an ordered state), Pm: +52.6, +7.8, 31.35, metal
F3-6 (an ordering of polymorph F3), P1: +58.4, +9.7, 30.88, 0.04, not fully relaxed
F3-28 (an ordering of polymorph F3), P1: +68.3, +17.0, 31.04, 0.09, not fully relaxed
F1-SQS (a special quasirandom structure of polymorph S1), P1: +138.9, +119.4, 30.89, metal, not fully relaxed

The polymorphs in DFT, with the static energy of the lowest state calculated for each, in meV per atom above the lowest of all and then against the competing mixture:
S192: 0.0, +132.4
F2: +38.3, +170.7
S1: +39.8, +172.2
S35: +41.5, +173.9
S58: +44.3, +176.7
S31: +46.5, +179.0
S68: +47.1, +179.5
F3: +48.4, +180.8
S90: +52.3, +184.8
S46: +52.6, +185.1
With the potential's free energies shifted by DFT, the lowest polymorph with DFT and its free energy above the products in meV per atom are S192 at +133.9 at 100 K, S192 at +135.5 at 300 K, S192 at +136.9 at 450 K, S192 at +138.3 at 600 K and S192 at +141.2 at 900 K.

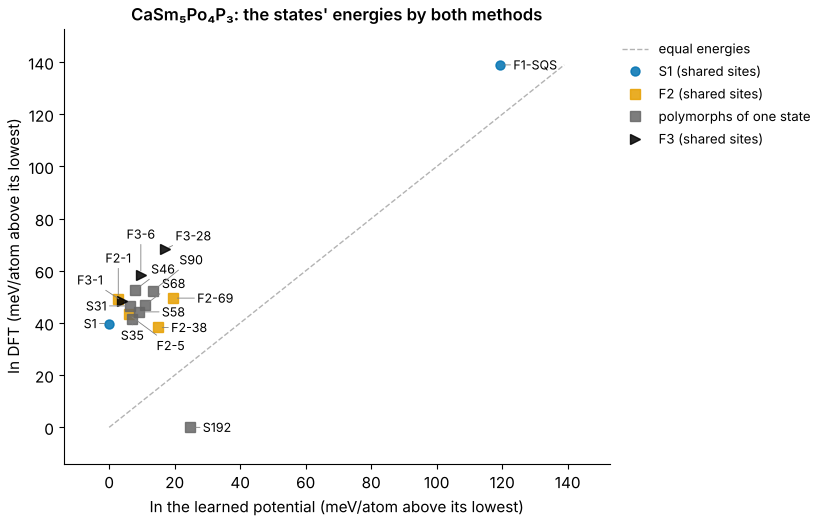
The static energies of the 16 states calculated in r²SCAN+rVV10 against the learned potential's, by polymorph. DFT puts S192 lowest, and the potential's lowest of these, S1, 39.8 meV/atom above it. After a common shift the two differ by 17.3 meV/atom, as a root mean square.

## Each polymorph's properties

Each polymorph has its own properties, averaged over its own orderings and no others. An ordering's share is the potential's, for all the orderings that it stands for, times the Boltzmann factor of what DFT changes in the energy of its cell. Where one ordering's DFT energy is rough, its polymorph keeps the potential's shares, and DFT moves no weight. An error of 1 meV per atom in a large cell is several kT, so DFT's shares can fall on one ordering by chance, and the average under the potential's own shares follows in brackets. The spread is that over the orderings. The polymorphs' properties are for static structures, with no thermal expansion and no shift of the gap by vibrations.

Polymorph S192, which is taken as one ordered structure:
volume: 31.10 Å³/atom
r²SCAN+rVV10 gap: 0.191 eV
r²SCAN+rVV10 direct gap: 0.215 eV
mean inverse hole mass: 3.53 per electron mass
mean inverse electron mass: 3.31 per electron mass

Polymorph F2 at 100 K: F2-1 100%. That is 1.0 effective orderings, and the weights are the potential's.
volume: 30.88 Å³/atom, spread 0.00 (30.88)
share that is metallic: 1.00
r²SCAN+rVV10 gap: 0.000 eV
density of states at the Fermi level: 0.255 per eV and atom, spread 0.000 (0.255)

Polymorph F2 at 200 K: F2-1 99%. That is 1.0 effective orderings, and the weights are the potential's.
volume: 30.88 Å³/atom, spread 0.01 (30.88)
share that is metallic: 1.00
r²SCAN+rVV10 gap: 0.000 eV
density of states at the Fermi level: 0.255 per eV and atom, spread 0.007 (0.255)

Polymorph F2 at 450 K: F2-1 66%, F2-5 34%. That is 1.8 effective orderings, and the weights are the potential's.
volume: 30.93 Å³/atom, spread 0.07 (30.93)
share that is metallic: 1.00
r²SCAN+rVV10 gap: 0.000 eV
density of states at the Fermi level: 0.229 per eV and atom, spread 0.036 (0.229)

Polymorph F2 at 600 K: F2-5 56%, F2-1 43%. That is 2.0 effective orderings, and the weights are the potential's.
volume: 30.97 Å³/atom, spread 0.08 (30.97)
share that is metallic: 1.00
r²SCAN+rVV10 gap: 0.000 eV
density of states at the Fermi level: 0.211 per eV and atom, spread 0.039 (0.211)

Polymorph F2 at 750 K: F2-5 67%, F2-1 28%, F2-38 3.4%, F2-69 2.0%. That is 1.9 effective orderings, and the weights are the potential's.
volume: 30.99 Å³/atom, spread 0.08 (30.99)
share that is metallic: 1.00
r²SCAN+rVV10 gap: 0.000 eV
density of states at the Fermi level: 0.198 per eV and atom, spread 0.037 (0.198)

Polymorph F2 at 1050 K: F2-5 48%, F2-69 33%, F2-38 11%, F2-1 8.8%. That is 2.8 effective orderings, and the weights are the potential's.
volume: 30.93 Å³/atom, spread 0.11 (30.93)
share that is metallic: 1.00
r²SCAN+rVV10 gap: 0.000 eV
density of states at the Fermi level: 0.184 per eV and atom, spread 0.029 (0.184)

Polymorph F2 at 1200 K: F2-69 55%, F2-5 30%, F2-38 11%, F2-1 4.2%. That is 2.5 effective orderings, and the weights are the potential's.
volume: 30.89 Å³/atom, spread 0.11 (30.89)
share that is metallic: 1.00
r²SCAN+rVV10 gap: 0.000 eV
density of states at the Fermi level: 0.183 per eV and atom, spread 0.025 (0.183)

Polymorph F2 at 1500 K: F2-69 80%, F2-5 11%, F2-38 7.4%, F2-1 1.0%. That is 1.5 effective orderings, and the weights are the potential's.
volume: 30.83 Å³/atom, spread 0.08 (30.83)
share that is metallic: 1.00
r²SCAN+rVV10 gap: 0.000 eV
density of states at the Fermi level: 0.186 per eV and atom, spread 0.019 (0.186)

Polymorph F2 at 1800 K: F2-69 90%, F2-5 5.0%, F2-38 4.9%. That is 1.2 effective orderings, and the weights are the potential's.
volume: 30.82 Å³/atom, spread 0.06 (30.82)
share that is metallic: 1.00
r²SCAN+rVV10 gap: 0.000 eV
density of states at the Fermi level: 0.188 per eV and atom, spread 0.015 (0.188)

Polymorph S1, from its one ordering with a weight in DFT, S1:
volume: 30.52 Å³/atom
share that is metallic: 1.00
r²SCAN+rVV10 gap: 0.000 eV
density of states at the Fermi level: 0.227 per eV and atom

Polymorph S35, which is taken as one ordered structure:
volume: 31.10 Å³/atom
share that is metallic: 1.00
r²SCAN+rVV10 gap: 0.000 eV
density of states at the Fermi level: 0.157 per eV and atom

Polymorph S58, which is taken as one ordered structure:
volume: 31.22 Å³/atom
share that is metallic: 1.00
r²SCAN+rVV10 gap: 0.000 eV
density of states at the Fermi level: 0.157 per eV and atom

Polymorph S31, which is taken as one ordered structure:
volume: 31.11 Å³/atom
share that is metallic: 1.00
r²SCAN+rVV10 gap: 0.000 eV
density of states at the Fermi level: 0.229 per eV and atom

Polymorph S68, which is taken as one ordered structure:
volume: 31.19 Å³/atom
share that is metallic: 1.00
r²SCAN+rVV10 gap: 0.000 eV
density of states at the Fermi level: 0.193 per eV and atom

Polymorph F3 at 100 K: F3-1 100%. That is 1.0 effective orderings, and the weights are the potential's.
volume: 30.74 Å³/atom
share that is metallic: 1.00
r²SCAN+rVV10 gap: 0.000 eV
r²SCAN+rVV10 direct gap: 0.084 eV, for under 0.05% of the weight
density of states at the Fermi level: 0.094 per eV and atom
mean inverse hole mass: 3.04 per electron mass, for under 0.05% of the weight
mean inverse electron mass: 1.21 per electron mass, for under 0.05% of the weight

Polymorph F3 at 200 K: F3-1 100%. That is 1.0 effective orderings, and the weights are the potential's.
volume: 30.74 Å³/atom, spread 0.00 (30.74)
share that is metallic: 1.00, spread 0.01 (1.00)
r²SCAN+rVV10 gap: 0.000 eV, spread 0.000 (0.000)
r²SCAN+rVV10 direct gap: 0.084 eV, for under 0.05% of the weight
density of states at the Fermi level: 0.094 per eV and atom
mean inverse hole mass: 3.04 per electron mass, spread 0.00 (3.04), for under 0.05% of the weight
mean inverse electron mass: 1.21 per electron mass, for under 0.05% of the weight

Polymorph F3 at 300 K: F3-1 100%. That is 1.0 effective orderings, and the weights are the potential's.
volume: 30.74 Å³/atom, spread 0.01 (30.74)
share that is metallic: 1.00, spread 0.06 (1.00)
r²SCAN+rVV10 gap: 0.000 eV, spread 0.002 (0.000)
r²SCAN+rVV10 direct gap: 0.084 eV, spread 0.000 (0.084), over 0.3% of the weight
density of states at the Fermi level: 0.094 per eV and atom
mean inverse hole mass: 3.04 per electron mass, spread 0.00 (3.04), over 0.3% of the weight
mean inverse electron mass: 1.21 per electron mass, spread 0.00 (1.21), over 0.3% of the weight

Polymorph F3 at 450 K: F3-1 96%, F3-6 3.9%. That is 1.1 effective orderings, and the weights are the potential's.
volume: 30.75 Å³/atom, spread 0.03 (30.75)
share that is metallic: 0.96, spread 0.19 (0.96)
r²SCAN+rVV10 gap: 0.002 eV, spread 0.008 (0.002)
r²SCAN+rVV10 direct gap: 0.084 eV, spread 0.001 (0.084), over 3.9% of the weight
density of states at the Fermi level: 0.094 per eV and atom
mean inverse hole mass: 3.04 per electron mass, spread 0.05 (3.04), over 3.9% of the weight
mean inverse electron mass: 1.21 per electron mass, spread 0.01 (1.21), over 3.9% of the weight

Polymorph F3 at 600 K: F3-1 86%, F3-6 14%. That is 1.3 effective orderings, and the weights are the potential's.
volume: 30.76 Å³/atom, spread 0.05 (30.76)
share that is metallic: 0.86, spread 0.34 (0.86)
r²SCAN+rVV10 gap: 0.006 eV, spread 0.014 (0.006)
r²SCAN+rVV10 direct gap: 0.084 eV, spread 0.004 (0.084), over 14% of the weight
density of states at the Fermi level: 0.094 per eV and atom, over 86% of the weight
mean inverse hole mass: 3.02 per electron mass, spread 0.19 (3.02), over 14% of the weight
mean inverse electron mass: 1.21 per electron mass, spread 0.02 (1.21), over 14% of the weight

Polymorph F3 at 750 K: F3-1 72%, F3-6 27%, F3-28 1.3%. That is 1.7 effective orderings, and the weights are the potential's.
volume: 30.78 Å³/atom, spread 0.07 (30.78)
share that is metallic: 0.72, spread 0.45 (0.72)
r²SCAN+rVV10 gap: 0.012 eV, spread 0.020 (0.012)
r²SCAN+rVV10 direct gap: 0.085 eV, spread 0.008 (0.085), over 28% of the weight
density of states at the Fermi level: 0.094 per eV and atom, over 72% of the weight
mean inverse hole mass: 2.95 per electron mass, spread 0.41 (2.95), over 28% of the weight
mean inverse electron mass: 1.20 per electron mass, spread 0.05 (1.20), over 28% of the weight

Polymorph F3 at 900 K: F3-1 56%, F3-6 38%, F3-28 5.7%. That is 2.2 effective orderings, and the weights are the potential's.
volume: 30.81 Å³/atom, spread 0.09 (30.81)
share that is metallic: 0.56, spread 0.50 (0.56)
r²SCAN+rVV10 gap: 0.021 eV, spread 0.026 (0.021)
r²SCAN+rVV10 direct gap: 0.088 eV, spread 0.012 (0.088), over 44% of the weight
density of states at the Fermi level: 0.094 per eV and atom, over 56% of the weight
mean inverse hole mass: 2.79 per electron mass, spread 0.65 (2.79), over 44% of the weight
mean inverse electron mass: 1.18 per electron mass, spread 0.08 (1.18), over 44% of the weight

Polymorph F3 at 1050 K: F3-6 44%, F3-1 41%, F3-28 15%. That is 2.6 effective orderings, and the weights are the potential's.
volume: 30.85 Å³/atom, spread 0.11 (30.85)
share that is metallic: 0.41, spread 0.49 (0.41)
r²SCAN+rVV10 gap: 0.032 eV, spread 0.032 (0.032)
r²SCAN+rVV10 direct gap: 0.093 eV, spread 0.016 (0.093), over 59% of the weight
density of states at the Fermi level: 0.094 per eV and atom, over 41% of the weight
mean inverse hole mass: 2.54 per electron mass, spread 0.85 (2.54), over 59% of the weight
mean inverse electron mass: 1.15 per electron mass, spread 0.11 (1.15), over 59% of the weight

Polymorph F3 at 1200 K: F3-6 43%, F3-28 29%, F3-1 28%. That is 2.9 effective orderings, and the weights are the potential's.
volume: 30.89 Å³/atom, spread 0.12 (30.89)
share that is metallic: 0.28, spread 0.45 (0.28)
r²SCAN+rVV10 gap: 0.045 eV, spread 0.035 (0.045)
r²SCAN+rVV10 direct gap: 0.099 eV, spread 0.018 (0.099), over 72% of the weight
density of states at the Fermi level: 0.094 per eV and atom, over 28% of the weight
mean inverse hole mass: 2.24 per electron mass, spread 0.96 (2.24), over 72% of the weight
mean inverse electron mass: 1.11 per electron mass, spread 0.12 (1.11), over 72% of the weight

Polymorph F3 at 1500 K: F3-28 61%, F3-6 28%, F3-1 11%. That is 2.2 effective orderings, and the weights are the potential's.
volume: 30.96 Å³/atom, spread 0.11 (30.96)
share that is metallic: 0.11, spread 0.31 (0.11)
r²SCAN+rVV10 gap: 0.068 eV, spread 0.033 (0.068)
r²SCAN+rVV10 direct gap: 0.109 eV, spread 0.017 (0.109), over 89% of the weight
density of states at the Fermi level: 0.094 per eV and atom, over 11% of the weight
mean inverse hole mass: 1.71 per electron mass, spread 0.91 (1.71), over 89% of the weight
mean inverse electron mass: 1.04 per electron mass, spread 0.11 (1.04), over 89% of the weight

Polymorph F3 at 1800 K: F3-28 84%, F3-6 12%, F3-1 3.3%. That is 1.4 effective orderings, and the weights are the potential's.
volume: 31.01 Å³/atom, spread 0.07 (31.01)
share that is metallic: 0.03, spread 0.18 (0.03)
r²SCAN+rVV10 gap: 0.084 eV, spread 0.023 (0.084)
r²SCAN+rVV10 direct gap: 0.116 eV, spread 0.012 (0.116)
density of states at the Fermi level: 0.094 per eV and atom, over 3.3% of the weight
mean inverse hole mass: 1.34 per electron mass, spread 0.65 (1.34)
mean inverse electron mass: 1.00 per electron mass, spread 0.08 (1.00)

Polymorph S90, which is taken as one ordered structure:
volume: 31.23 Å³/atom
share that is metallic: 1.00
r²SCAN+rVV10 gap: 0.000 eV
density of states at the Fermi level: 0.177 per eV and atom

Polymorph S46, which is taken as one ordered structure:
volume: 31.35 Å³/atom
share that is metallic: 1.00
r²SCAN+rVV10 gap: 0.000 eV
density of states at the Fermi level: 0.177 per eV and atom

The average density of states at the Fermi level of polymorph F2 at 300 K, as each ordering's share times its value:
F2-1: 0.9143 × 0.255 = 0.2334
F2-5: 0.0857 × 0.178 = 0.0153
The sum is 0.2487 over shares of 1.0000, which gives 0.249 per eV and atom.

The average density of states at the Fermi level of polymorph F2 at 900 K, as each ordering's share times its value:
F2-5: 0.6364 × 0.178 = 0.1135
F2-1: 0.1674 × 0.255 = 0.0427
F2-69: 0.1189 × 0.192 = 0.0228
F2-38: 0.0773 × 0.126 = 0.0098
The sum is 0.1888 over shares of 1.0000, which gives 0.189 per eV and atom.

The average r²SCAN+rVV10 gap of polymorph F3 at 300 K, as each ordering's share times its value:
F3-1: 0.9969 × 0.000 = 0.0000
F3-6: 0.0031 × 0.041 = 0.0001
The sum is 0.0001 over shares of 1.0000, which gives 0.000 eV.

The average r²SCAN+rVV10 gap of polymorph F3 at 900 K, as each ordering's share times its value:
F3-1: 0.5585 × 0.000 = 0.0000
F3-6: 0.3843 × 0.041 = 0.0156
F3-28: 0.0571 × 0.093 = 0.0053
The sum is 0.0210 over shares of 0.9999, which gives 0.021 eV.

The mean density of states of polymorph S1 at 300 K, per eV and atom, every 0.2 eV from -8 eV, with each ordering's valence top or Fermi level at 0:
0.00 0.00 0.00 0.00 0.00 0.00 0.00 0.00 0.00 0.00 0.00 0.00 0.00 0.00 0.03 0.11 0.24 0.31 0.41 0.56 0.58 0.61 0.72 0.75 0.88 0.93 1.13 1.05 1.02 1.14 1.00 0.98 1.06 0.89 0.45 0.36 0.31 0.23 0.12 0.18 0.22 0.28 0.23 0.22 0.34 0.52 0.62 0.65 0.69 0.82 0.91 1.08 1.03 0.91 0.85

The mean density of states of polymorph S1 at 900 K, per eV and atom, every 0.2 eV from -8 eV, with each ordering's valence top or Fermi level at 0:
0.00 0.00 0.00 0.00 0.00 0.00 0.00 0.00 0.00 0.00 0.00 0.00 0.00 0.00 0.03 0.11 0.24 0.31 0.41 0.56 0.58 0.61 0.72 0.75 0.88 0.93 1.13 1.05 1.02 1.14 1.00 0.98 1.06 0.89 0.45 0.36 0.31 0.23 0.12 0.18 0.22 0.28 0.23 0.22 0.34 0.52 0.62 0.65 0.69 0.82 0.91 1.08 1.03 0.91 0.85

The mean density of states of polymorph F2 at 300 K, per eV and atom, every 0.2 eV from -8 eV, with each ordering's valence top or Fermi level at 0:
0.00 0.00 0.00 0.00 0.00 0.00 0.00 0.00 0.00 0.00 0.00 0.00 0.00 0.00 0.00 0.05 0.13 0.21 0.26 0.34 0.44 0.50 0.52 0.66 0.72 1.03 1.05 1.08 0.97 1.14 1.01 1.08 1.07 1.00 0.89 0.54 0.35 0.36 0.30 0.31 0.23 0.25 0.17 0.17 0.27 0.28 0.60 0.47 0.64 0.63 0.76 0.87 0.87 0.93 1.06 1.01

The mean density of states of polymorph F2 at 900 K, per eV and atom, every 0.2 eV from -8 eV, with each ordering's valence top or Fermi level at 0:
0.00 0.00 0.00 0.00 0.00 0.00 0.00 0.00 0.00 0.00 0.00 0.00 0.00 0.00 0.00 0.02 0.07 0.16 0.21 0.33 0.45 0.57 0.61 0.69 0.80 0.89 0.97 1.02 1.07 1.14 1.13 1.20 1.23 1.01 0.74 0.44 0.38 0.35 0.30 0.26 0.17 0.18 0.20 0.20 0.29 0.23 0.44 0.51 0.63 0.67 0.71 0.87 0.96 0.94 1.03 1.05

The mean density of states of polymorph F3 at 300 K, per eV and atom, every 0.2 eV from -8 eV, with each ordering's valence top or Fermi level at 0:
0.00 0.00 0.00 0.00 0.00 0.00 0.00 0.00 0.00 0.00 0.00 0.00 0.00 0.00 0.00 0.01 0.08 0.13 0.21 0.38 0.53 0.61 0.62 0.71 0.71 0.76 0.96 0.95 0.95 1.03 1.07 1.14 1.06 1.06 1.11 0.81 0.53 0.41 0.20 0.09 0.08 0.14 0.13 0.21 0.29 0.27 0.43 0.56 0.65 0.71 0.85 0.95 0.96 1.02 1.01 0.96

The mean density of states of polymorph F3 at 900 K, per eV and atom, every 0.2 eV from -8 eV, with each ordering's valence top or Fermi level at 0:
0.00 0.00 0.00 0.00 0.00 0.00 0.00 0.00 0.00 0.00 0.00 0.00 0.00 0.00 0.00 0.01 0.06 0.12 0.18 0.33 0.51 0.61 0.67 0.70 0.72 0.78 0.88 0.91 0.94 1.02 1.08 1.16 1.13 1.08 1.10 0.81 0.55 0.44 0.23 0.10 0.07 0.12 0.12 0.20 0.27 0.30 0.42 0.52 0.63 0.73 0.86 0.93 0.95 0.99 0.99 0.95

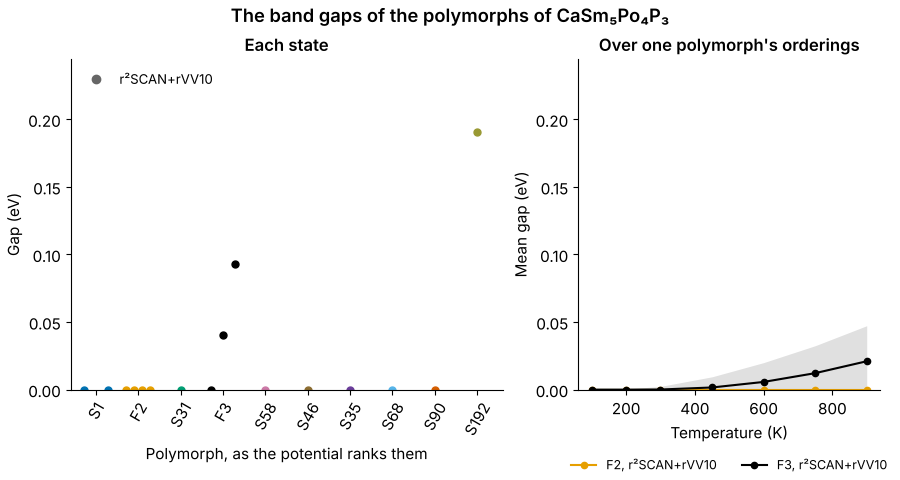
Left, the gaps of each polymorph's states that have DFT (a metal counts as 0); in r²SCAN+rVV10 S1 has 0.00 eV. Right, each polymorph with shared sites averaged over its own static orderings alone, with their spread shaded. In r²SCAN+rVV10 F2 has 0.00 eV at 300 K and 0.00 at 900 K; F3 has 0.00 eV at 300 K and 0.02 at 900 K.

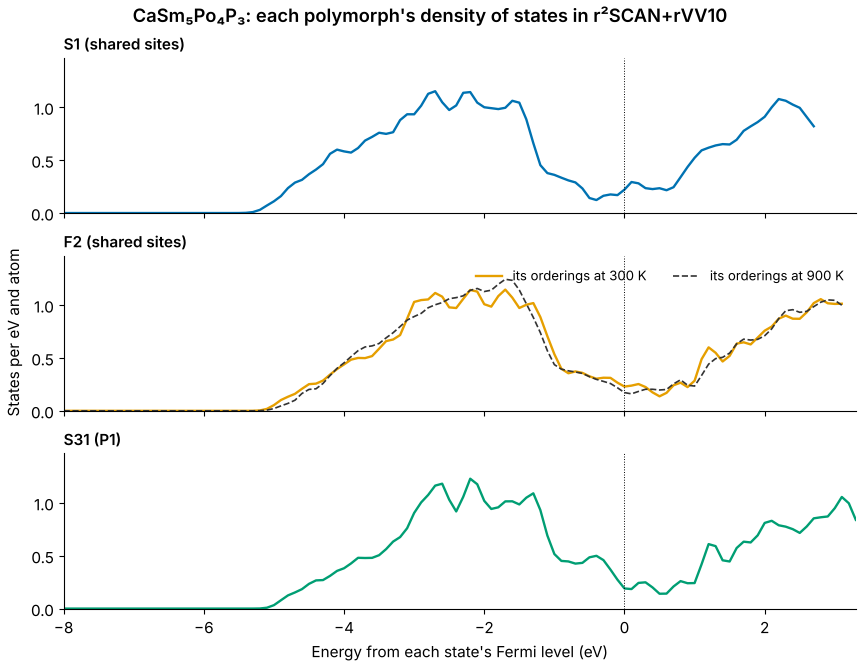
The density of states of S1, F2 and S31, the lowest 3 polymorphs in the potential at 300 K that have DFT. F2 is averaged over its own static orderings, as weighted at 300 and 900 K. Each state's Fermi level is put at 0, and each is smeared by 0.1 eV.

A check of the free energies shifted by VASP (r2SCAN+rVV10), at 300 K, printed by the script:
 polymorph     used  corrected (meV/atom above the products)
      S192   +135.5     +135.5
        S1   +173.0     +175.9
       S58   +176.0     +176.0
       S31   +179.8     +179.5
Some states were relaxed again in the potential before DFT. The other outputs measure DFT's shift from that energy but add it to the search's. The corrected column takes the search's energy for both. The verdict on splitting is the same.
